# The melt: density, structure, diffusion, conductivity and viscosity: Y3Ga5B8O24, polymorph F1

The nominal charges in Y3Ga5B8O24 are Y +3, Ga +3, B +3 and O -2.

Classical molecular dynamics of the melt in a learned interatomic potential, with diffusion from mean squared displacements and viscosity from the Green–Kubo relation. A melt has no memory of a polymorph, so this holds for the composition. The box holds 480 atoms for 82 ps, so the melt cannot part into two liquids or lose a gas as a real one might, and diffusion in so small a box is somewhat too slow. The nuclei are classical, and the potential has no explicit electrons.

A box of 480 atoms was melted at 2880 K and drawn out into a cube. Copies were run at 1.05, 1.2 and 1.35 times 2090 K, from which a slab of polymorph F1 showed signs of melting beside its melt in the runs on the crystal. The melting point may lie well below that. Each settled for 12 ps and was measured for 20 ps at zero pressure, and then ran for 50 ps at its mean volume with a weak thermostat. The time step was 2 fs.

A run is left out if it swelled to over 2.5 times the volume of the crystal at rest, as when something boils off, or if its volume drifted steadily by over 6% from the first three tenths of the measured stretch to the last three. So is any run hotter than one that swelled.

| T (K) | Volume over the crystal's | Drift (%) | Kept |
| --- | --- | --- | --- |
| 2190 | 1.34 ± 0.02 | 3.4 | yes |
| 2510 | 1.38 ± 0.02 | -1.8 | yes |
| 2820 | 1.44 ± 0.02 | -0.3 | yes |

At 2190 K the volume still changed by over 3%, so the values there are rough.

## Density and heat capacity

The enthalpy is measured from the crystal at rest, whose volume is 9.62 Å³ per atom. Errors are from five blocks, and are doubled, since a melt's blocks are correlated. The density is 1.66054 × 27.145/V, where 27.145 is the mean atomic mass.

| T set (K) | T found (K) | Enthalpy (meV/atom) | V (Å³/atom) | Density (g/cm³) |
| --- | --- | --- | --- | --- |
| 2190 | 2163 | 766.9 ± 5.0 | 12.91 ± 0.18 | 3.492 ± 0.048 |
| 2510 | 2508 | 891.0 ± 6.3 | 13.28 ± 0.15 | 3.395 ± 0.037 |
| 2820 | 2828 | 1015.7 ± 4.8 | 13.81 ± 0.23 | 3.265 ± 0.054 |

A melt that is still settling, or boiling, shows a drift. These are successive tenths of each measured stretch, as the enthalpy and V.

| Tenth | 2190 K | 2510 K | 2820 K |
| --- | --- | --- | --- |
| 1 | 764.5, 12.58 | 884.2, 13.47 | 1032.0, 14.22 |
| 2 | 772.6, 12.65 | 897.6, 13.30 | 1003.2, 13.99 |
| 3 | 765.7, 12.77 | 896.1, 13.20 | 1002.5, 13.71 |
| 4 | 758.1, 12.99 | 907.8, 13.25 | 1013.0, 13.77 |
| 5 | 758.4, 13.01 | 878.6, 13.07 | 1037.3, 13.54 |
| 6 | 772.5, 12.98 | 887.8, 13.60 | 1005.6, 13.50 |
| 7 | 760.1, 12.82 | 902.6, 13.64 | 1005.3, 13.54 |
| 8 | 765.4, 12.97 | 881.8, 13.21 | 1021.0, 13.71 |
| 9 | 775.9, 13.21 | 882.7, 13.00 | 1010.1, 13.87 |
| 10 | 775.7, 13.11 | 890.6, 13.03 | 1026.7, 14.21 |

A straight line's slope is Σ (T − T̄) y / Σ (T − T̄)², with the temperatures found, and its error is from the points' errors or their scatter, whichever is larger. With y = ln V the expansion is 22.34/221217 = 101 ± 32 × 10⁻⁶/K, and with y the enthalpy the heat capacity is 82718/221217 = 0.3739 meV/K per atom, or 4.34 ± 0.12 k.

## Structure

g(r) is the density of one element's atoms at a distance r from another's, over their mean density. It was gathered in steps of 0.05 Å, and is printed in steps of 0.1 Å from the first that isn't empty.

At 2190 K:

| r (Å) | B–B | B–O | B–Ga | B–Y | O–O | O–Ga | O–Y | Ga–Ga | Ga–Y | Y–Y |
| --- | --- | --- | --- | --- | --- | --- | --- | --- | --- | --- |
| 1.15 | 0 | 0.20 | 0 | 0 | 0 | 0 | 0 | 0 | 0 | 0 |
| 1.25 | 0 | 4.04 | 0 | 0 | 0 | 0 | 0 | 0 | 0 | 0 |
| 1.35 | 0 | 10.93 | 0 | 0 | 0 | 0 | 0 | 0 | 0 | 0 |
| 1.45 | 0 | 7.74 | 0 | 0 | 0 | 0 | 0 | 0 | 0 | 0 |
| 1.55 | 0 | 2.65 | 0 | 0 | 0 | 0.06 | 0 | 0 | 0 | 0 |
| 1.65 | 0 | 0.70 | 0 | 0 | 0 | 1.24 | 0 | 0 | 0 | 0 |
| 1.75 | 0.01 | 0.21 | 0 | 0 | 0 | 4.41 | 0 | 0 | 0 | 0 |
| 1.85 | 0.02 | 0.09 | 0 | 0 | 0 | 5.60 | 0.10 | 0 | 0 | 0 |
| 1.95 | 0.04 | 0.06 | 0 | 0 | 0.01 | 4.05 | 0.64 | 0 | 0 | 0 |
| 2.05 | 0.13 | 0.05 | 0.01 | 0 | 0.06 | 2.21 | 1.87 | 0 | 0 | 0 |
| 2.15 | 0.32 | 0.05 | 0.06 | 0 | 0.37 | 1.12 | 3.07 | 0 | 0 | 0 |
| 2.25 | 0.67 | 0.08 | 0.22 | 0 | 1.10 | 0.67 | 3.39 | 0 | 0 | 0 |
| 2.35 | 1.26 | 0.11 | 0.44 | 0.03 | 1.91 | 0.41 | 3.04 | 0.02 | 0 | 0 |
| 2.45 | 1.82 | 0.15 | 0.84 | 0.13 | 1.97 | 0.31 | 2.33 | 0.09 | 0 | 0 |
| 2.55 | 1.89 | 0.20 | 1.29 | 0.42 | 1.57 | 0.32 | 1.71 | 0.18 | 0.01 | 0 |
| 2.65 | 1.44 | 0.30 | 1.72 | 0.97 | 1.26 | 0.31 | 1.21 | 0.59 | 0.02 | 0 |
| 2.75 | 0.91 | 0.41 | 2.28 | 1.38 | 1.20 | 0.34 | 0.91 | 0.92 | 0.07 | 0 |
| 2.85 | 0.51 | 0.54 | 2.43 | 1.78 | 1.25 | 0.39 | 0.73 | 1.47 | 0.20 | 0 |
| 2.95 | 0.34 | 0.68 | 2.32 | 2.10 | 1.31 | 0.45 | 0.61 | 1.79 | 0.48 | 0.03 |
| 3.05 | 0.39 | 0.81 | 1.89 | 2.27 | 1.27 | 0.53 | 0.53 | 2.02 | 0.75 | 0.04 |
| 3.15 | 0.44 | 0.91 | 1.41 | 2.53 | 1.21 | 0.60 | 0.50 | 2.26 | 1.14 | 0.18 |
| 3.25 | 0.48 | 1.01 | 0.97 | 2.68 | 1.12 | 0.69 | 0.49 | 2.31 | 1.47 | 0.45 |
| 3.35 | 0.54 | 1.08 | 0.70 | 2.51 | 1.01 | 0.79 | 0.50 | 2.12 | 1.65 | 0.78 |
| 3.45 | 0.71 | 1.20 | 0.59 | 2.15 | 0.92 | 0.87 | 0.54 | 1.86 | 1.85 | 1.00 |
| 3.55 | 0.77 | 1.33 | 0.57 | 1.74 | 0.85 | 0.92 | 0.63 | 1.45 | 1.99 | 1.28 |
| 3.65 | 0.82 | 1.40 | 0.57 | 1.38 | 0.81 | 1.01 | 0.69 | 1.15 | 2.04 | 1.62 |
| 3.75 | 0.87 | 1.37 | 0.63 | 1.05 | 0.78 | 1.11 | 0.79 | 0.90 | 1.87 | 1.52 |
| 3.85 | 0.96 | 1.32 | 0.62 | 0.87 | 0.78 | 1.22 | 0.93 | 0.72 | 1.67 | 1.62 |
| 3.95 | 1.00 | 1.26 | 0.71 | 0.73 | 0.79 | 1.30 | 1.00 | 0.66 | 1.44 | 1.69 |
| 4.05 | 1.09 | 1.21 | 0.72 | 0.69 | 0.82 | 1.34 | 1.13 | 0.67 | 1.26 | 1.56 |
| 4.15 | 1.14 | 1.16 | 0.77 | 0.69 | 0.86 | 1.30 | 1.24 | 0.63 | 1.10 | 1.36 |
| 4.25 | 1.16 | 1.11 | 0.86 | 0.65 | 0.92 | 1.25 | 1.29 | 0.70 | 0.92 | 1.32 |
| 4.35 | 1.16 | 1.04 | 0.89 | 0.65 | 0.98 | 1.20 | 1.29 | 0.71 | 0.82 | 1.14 |
| 4.45 | 1.23 | 0.97 | 0.94 | 0.69 | 1.01 | 1.11 | 1.28 | 0.72 | 0.75 | 0.98 |
| 4.55 | 1.24 | 0.94 | 1.01 | 0.71 | 1.06 | 1.09 | 1.27 | 0.74 | 0.76 | 0.94 |
| 4.65 | 1.24 | 0.91 | 1.04 | 0.75 | 1.07 | 1.05 | 1.17 | 0.81 | 0.70 | 0.83 |
| 4.75 | 1.22 | 0.88 | 1.08 | 0.83 | 1.09 | 1.01 | 1.15 | 0.86 | 0.70 | 0.74 |
| 4.85 | 1.19 | 0.89 | 1.07 | 0.87 | 1.10 | 0.97 | 1.07 | 0.92 | 0.71 | 0.73 |
| 4.95 | 1.21 | 0.88 | 1.14 | 0.91 | 1.11 | 0.94 | 1.03 | 0.96 | 0.81 | 0.50 |
| 5.05 | 1.12 | 0.90 | 1.11 | 0.94 | 1.09 | 0.89 | 1.01 | 0.99 | 0.83 | 0.59 |
| 5.15 | 1.11 | 0.93 | 1.14 | 1.02 | 1.09 | 0.88 | 0.97 | 1.06 | 0.84 | 0.58 |
| 5.25 | 1.07 | 0.95 | 1.16 | 1.05 | 1.07 | 0.87 | 0.93 | 1.12 | 0.93 | 0.67 |
| 5.35 | 1.02 | 0.96 | 1.11 | 1.07 | 1.05 | 0.88 | 0.91 | 1.08 | 0.98 | 0.66 |
| 5.45 | 0.94 | 1.00 | 1.10 | 1.05 | 1.04 | 0.90 | 0.90 | 1.08 | 1.02 | 0.69 |
| 5.55 | 0.91 | 1.01 | 1.08 | 1.11 | 1.01 | 0.92 | 0.89 | 1.08 | 1.10 | 0.82 |
| 5.65 | 0.89 | 1.01 | 1.02 | 1.06 | 0.99 | 0.95 | 0.89 | 1.15 | 1.14 | 0.85 |
| 5.75 | 0.87 | 1.04 | 0.98 | 1.06 | 0.97 | 0.96 | 0.88 | 1.07 | 1.14 | 0.94 |
| 5.85 | 0.87 | 1.03 | 0.99 | 1.04 | 0.96 | 0.99 | 0.89 | 1.10 | 1.15 | 1.08 |
| 5.95 | 0.90 | 1.04 | 0.94 | 1.02 | 0.96 | 1.01 | 0.91 | 1.01 | 1.16 | 1.06 |

At 2510 K:

| r (Å) | B–B | B–O | B–Ga | B–Y | O–O | O–Ga | O–Y | Ga–Ga | Ga–Y | Y–Y |
| --- | --- | --- | --- | --- | --- | --- | --- | --- | --- | --- |
| 1.15 | 0 | 0.35 | 0 | 0 | 0 | 0 | 0 | 0 | 0 | 0 |
| 1.25 | 0 | 4.60 | 0 | 0 | 0 | 0 | 0 | 0 | 0 | 0 |
| 1.35 | 0 | 10.48 | 0 | 0 | 0 | 0 | 0 | 0 | 0 | 0 |
| 1.45 | 0 | 7.44 | 0 | 0 | 0 | 0 | 0 | 0 | 0 | 0 |
| 1.55 | 0 | 2.78 | 0 | 0 | 0 | 0.12 | 0 | 0 | 0 | 0 |
| 1.65 | 0.01 | 0.88 | 0 | 0 | 0 | 1.42 | 0 | 0 | 0 | 0 |
| 1.75 | 0.02 | 0.29 | 0 | 0 | 0 | 4.44 | 0.01 | 0 | 0 | 0 |
| 1.85 | 0.05 | 0.11 | 0 | 0 | 0 | 5.27 | 0.15 | 0 | 0 | 0 |
| 1.95 | 0.10 | 0.08 | 0 | 0 | 0.01 | 3.89 | 0.84 | 0 | 0 | 0 |
| 2.05 | 0.19 | 0.06 | 0.03 | 0 | 0.08 | 2.20 | 2.02 | 0 | 0 | 0 |
| 2.15 | 0.37 | 0.08 | 0.08 | 0 | 0.41 | 1.25 | 3.06 | 0 | 0 | 0 |
| 2.25 | 0.74 | 0.09 | 0.26 | 0.01 | 1.10 | 0.74 | 3.22 | 0.01 | 0 | 0 |
| 2.35 | 1.24 | 0.12 | 0.54 | 0.04 | 1.80 | 0.49 | 2.91 | 0.02 | 0 | 0 |
| 2.45 | 1.64 | 0.18 | 0.83 | 0.18 | 1.93 | 0.41 | 2.23 | 0.07 | 0 | 0 |
| 2.55 | 1.72 | 0.24 | 1.23 | 0.49 | 1.61 | 0.34 | 1.63 | 0.28 | 0.01 | 0 |
| 2.65 | 1.48 | 0.32 | 1.68 | 1.01 | 1.30 | 0.34 | 1.24 | 0.52 | 0.02 | 0 |
| 2.75 | 0.95 | 0.42 | 2.08 | 1.42 | 1.22 | 0.39 | 0.92 | 0.95 | 0.12 | 0 |
| 2.85 | 0.60 | 0.54 | 2.34 | 1.89 | 1.22 | 0.41 | 0.72 | 1.33 | 0.28 | 0.01 |
| 2.95 | 0.43 | 0.66 | 2.16 | 1.97 | 1.25 | 0.46 | 0.60 | 1.79 | 0.57 | 0.01 |
| 3.05 | 0.40 | 0.79 | 1.87 | 2.13 | 1.24 | 0.54 | 0.56 | 1.97 | 0.91 | 0.06 |
| 3.15 | 0.51 | 0.90 | 1.50 | 2.48 | 1.19 | 0.61 | 0.54 | 2.18 | 1.31 | 0.16 |
| 3.25 | 0.53 | 0.99 | 1.05 | 2.45 | 1.12 | 0.69 | 0.51 | 2.13 | 1.57 | 0.37 |
| 3.35 | 0.58 | 1.10 | 0.79 | 2.37 | 1.04 | 0.77 | 0.54 | 2.15 | 1.74 | 0.70 |
| 3.45 | 0.65 | 1.20 | 0.63 | 2.06 | 0.94 | 0.82 | 0.58 | 1.71 | 1.90 | 0.88 |
| 3.55 | 0.72 | 1.29 | 0.58 | 1.72 | 0.87 | 0.93 | 0.66 | 1.50 | 1.92 | 1.23 |
| 3.65 | 0.85 | 1.36 | 0.63 | 1.38 | 0.83 | 1.04 | 0.70 | 1.26 | 1.85 | 1.37 |
| 3.75 | 0.89 | 1.33 | 0.61 | 1.07 | 0.82 | 1.10 | 0.80 | 0.96 | 1.92 | 1.49 |
| 3.85 | 0.91 | 1.31 | 0.65 | 0.88 | 0.80 | 1.23 | 0.88 | 0.81 | 1.62 | 1.66 |
| 3.95 | 0.95 | 1.24 | 0.71 | 0.77 | 0.81 | 1.28 | 1.02 | 0.77 | 1.41 | 1.42 |
| 4.05 | 1.03 | 1.20 | 0.74 | 0.75 | 0.83 | 1.31 | 1.13 | 0.70 | 1.14 | 1.49 |
| 4.15 | 1.11 | 1.16 | 0.78 | 0.70 | 0.87 | 1.28 | 1.15 | 0.67 | 1.07 | 1.38 |
| 4.25 | 1.09 | 1.09 | 0.85 | 0.67 | 0.92 | 1.22 | 1.26 | 0.70 | 0.94 | 1.20 |
| 4.35 | 1.15 | 1.05 | 0.89 | 0.67 | 0.96 | 1.18 | 1.26 | 0.73 | 0.83 | 1.12 |
| 4.45 | 1.18 | 1.01 | 0.93 | 0.68 | 1.00 | 1.11 | 1.26 | 0.75 | 0.78 | 1.09 |
| 4.55 | 1.24 | 0.95 | 1.00 | 0.72 | 1.04 | 1.10 | 1.23 | 0.72 | 0.71 | 0.91 |
| 4.65 | 1.22 | 0.91 | 1.03 | 0.76 | 1.06 | 1.06 | 1.18 | 0.82 | 0.67 | 0.84 |
| 4.75 | 1.20 | 0.90 | 1.05 | 0.84 | 1.08 | 1.00 | 1.13 | 0.88 | 0.69 | 0.74 |
| 4.85 | 1.19 | 0.90 | 1.13 | 0.87 | 1.08 | 0.96 | 1.10 | 0.84 | 0.71 | 0.76 |
| 4.95 | 1.19 | 0.89 | 1.14 | 0.90 | 1.08 | 0.96 | 1.05 | 0.95 | 0.77 | 0.73 |
| 5.05 | 1.18 | 0.91 | 1.14 | 0.95 | 1.08 | 0.93 | 1.00 | 0.95 | 0.79 | 0.73 |
| 5.15 | 1.11 | 0.93 | 1.15 | 0.99 | 1.09 | 0.92 | 0.97 | 1.05 | 0.84 | 0.79 |
| 5.25 | 1.05 | 0.94 | 1.12 | 1.03 | 1.07 | 0.91 | 0.95 | 1.08 | 0.85 | 0.76 |
| 5.35 | 1.02 | 0.97 | 1.14 | 1.05 | 1.04 | 0.89 | 0.91 | 1.09 | 0.94 | 0.88 |
| 5.45 | 0.98 | 0.97 | 1.14 | 1.06 | 1.03 | 0.89 | 0.91 | 1.09 | 1.01 | 0.91 |
| 5.55 | 0.93 | 1.00 | 1.06 | 1.13 | 1.02 | 0.92 | 0.90 | 1.11 | 1.04 | 0.95 |
| 5.65 | 0.91 | 1.02 | 1.04 | 1.03 | 1.00 | 0.95 | 0.90 | 1.13 | 1.05 | 0.97 |
| 5.75 | 0.89 | 1.03 | 1.03 | 1.05 | 0.99 | 0.96 | 0.89 | 1.09 | 1.11 | 1.11 |
| 5.85 | 0.91 | 1.05 | 0.98 | 1.00 | 0.98 | 0.98 | 0.92 | 1.06 | 1.11 | 1.15 |
| 5.95 | 0.92 | 1.03 | 0.99 | 1.01 | 0.97 | 1.00 | 0.90 | 1.06 | 1.10 | 1.16 |

At 2820 K:

| r (Å) | B–B | B–O | B–Ga | B–Y | O–O | O–Ga | O–Y | Ga–Ga | Ga–Y | Y–Y |
| --- | --- | --- | --- | --- | --- | --- | --- | --- | --- | --- |
| 1.15 | 0 | 0.56 | 0 | 0 | 0 | 0 | 0 | 0 | 0 | 0 |
| 1.25 | 0 | 5.22 | 0 | 0 | 0 | 0 | 0 | 0 | 0 | 0 |
| 1.35 | 0 | 10.27 | 0 | 0 | 0 | 0 | 0 | 0 | 0 | 0 |
| 1.45 | 0 | 7.14 | 0 | 0 | 0 | 0 | 0 | 0 | 0 | 0 |
| 1.55 | 0 | 2.96 | 0 | 0 | 0 | 0.16 | 0 | 0 | 0 | 0 |
| 1.65 | 0 | 0.96 | 0 | 0 | 0 | 1.70 | 0 | 0 | 0 | 0 |
| 1.75 | 0.04 | 0.34 | 0 | 0 | 0 | 4.51 | 0.02 | 0 | 0 | 0 |
| 1.85 | 0.06 | 0.17 | 0 | 0 | 0 | 5.13 | 0.23 | 0 | 0 | 0 |
| 1.95 | 0.10 | 0.11 | 0.01 | 0 | 0.01 | 3.72 | 0.96 | 0 | 0 | 0 |
| 2.05 | 0.26 | 0.09 | 0.02 | 0 | 0.10 | 2.25 | 2.20 | 0 | 0 | 0 |
| 2.15 | 0.45 | 0.09 | 0.11 | 0 | 0.43 | 1.34 | 2.95 | 0 | 0 | 0 |
| 2.25 | 0.74 | 0.11 | 0.32 | 0.01 | 1.08 | 0.81 | 3.22 | 0.02 | 0 | 0 |
| 2.35 | 1.25 | 0.13 | 0.54 | 0.07 | 1.77 | 0.56 | 2.76 | 0.02 | 0 | 0 |
| 2.45 | 1.62 | 0.19 | 0.95 | 0.27 | 1.90 | 0.48 | 2.08 | 0.09 | 0 | 0 |
| 2.55 | 1.73 | 0.25 | 1.27 | 0.61 | 1.65 | 0.39 | 1.60 | 0.30 | 0.01 | 0 |
| 2.65 | 1.52 | 0.35 | 1.63 | 0.99 | 1.34 | 0.35 | 1.23 | 0.63 | 0.04 | 0 |
| 2.75 | 0.98 | 0.45 | 1.92 | 1.38 | 1.22 | 0.38 | 0.96 | 0.94 | 0.16 | 0 |
| 2.85 | 0.71 | 0.54 | 2.09 | 1.77 | 1.20 | 0.41 | 0.81 | 1.42 | 0.34 | 0 |
| 2.95 | 0.50 | 0.67 | 2.10 | 1.96 | 1.23 | 0.46 | 0.65 | 1.73 | 0.60 | 0.04 |
| 3.05 | 0.44 | 0.78 | 1.91 | 2.20 | 1.20 | 0.53 | 0.59 | 2.00 | 0.87 | 0.06 |
| 3.15 | 0.47 | 0.88 | 1.45 | 2.37 | 1.17 | 0.60 | 0.54 | 2.08 | 1.21 | 0.29 |
| 3.25 | 0.54 | 0.98 | 1.07 | 2.44 | 1.12 | 0.66 | 0.55 | 2.16 | 1.53 | 0.41 |
| 3.35 | 0.57 | 1.08 | 0.82 | 2.30 | 1.05 | 0.74 | 0.56 | 2.17 | 1.69 | 0.69 |
| 3.45 | 0.66 | 1.19 | 0.69 | 1.94 | 0.96 | 0.84 | 0.61 | 1.80 | 1.82 | 0.91 |
| 3.55 | 0.73 | 1.27 | 0.60 | 1.55 | 0.88 | 0.91 | 0.66 | 1.47 | 1.94 | 1.16 |
| 3.65 | 0.82 | 1.33 | 0.64 | 1.30 | 0.85 | 1.00 | 0.70 | 1.25 | 1.87 | 1.49 |
| 3.75 | 0.86 | 1.31 | 0.64 | 1.10 | 0.83 | 1.13 | 0.78 | 1.09 | 1.82 | 1.35 |
| 3.85 | 0.92 | 1.25 | 0.65 | 0.88 | 0.82 | 1.21 | 0.87 | 0.87 | 1.62 | 1.42 |
| 3.95 | 0.98 | 1.25 | 0.71 | 0.79 | 0.82 | 1.22 | 1.00 | 0.73 | 1.45 | 1.46 |
| 4.05 | 1.01 | 1.17 | 0.75 | 0.68 | 0.84 | 1.29 | 1.09 | 0.69 | 1.24 | 1.42 |
| 4.15 | 1.08 | 1.15 | 0.81 | 0.75 | 0.87 | 1.28 | 1.18 | 0.65 | 1.03 | 1.37 |
| 4.25 | 1.12 | 1.10 | 0.84 | 0.68 | 0.90 | 1.25 | 1.19 | 0.72 | 0.96 | 1.17 |
| 4.35 | 1.16 | 1.04 | 0.91 | 0.73 | 0.96 | 1.18 | 1.24 | 0.70 | 0.89 | 1.16 |
| 4.45 | 1.17 | 1.00 | 0.93 | 0.70 | 0.99 | 1.14 | 1.25 | 0.78 | 0.81 | 1.07 |
| 4.55 | 1.21 | 0.96 | 0.98 | 0.73 | 1.03 | 1.09 | 1.21 | 0.82 | 0.78 | 0.90 |
| 4.65 | 1.18 | 0.93 | 1.01 | 0.78 | 1.05 | 1.06 | 1.17 | 0.80 | 0.76 | 0.98 |
| 4.75 | 1.16 | 0.91 | 1.02 | 0.84 | 1.07 | 1.03 | 1.11 | 0.84 | 0.76 | 0.82 |
| 4.85 | 1.17 | 0.92 | 1.07 | 0.87 | 1.08 | 0.98 | 1.10 | 0.91 | 0.73 | 0.75 |
| 4.95 | 1.17 | 0.90 | 1.12 | 0.90 | 1.08 | 0.96 | 1.06 | 1.01 | 0.79 | 0.81 |
| 5.05 | 1.14 | 0.91 | 1.12 | 0.94 | 1.07 | 0.95 | 1.02 | 0.94 | 0.85 | 0.79 |
| 5.15 | 1.10 | 0.94 | 1.11 | 1.01 | 1.07 | 0.92 | 1.00 | 1.00 | 0.88 | 0.80 |
| 5.25 | 1.04 | 0.94 | 1.10 | 1.03 | 1.06 | 0.90 | 0.97 | 1.01 | 0.93 | 0.73 |
| 5.35 | 1.03 | 0.96 | 1.12 | 1.08 | 1.05 | 0.90 | 0.95 | 1.02 | 0.94 | 0.78 |
| 5.45 | 0.98 | 0.99 | 1.10 | 1.10 | 1.03 | 0.90 | 0.91 | 1.07 | 0.99 | 0.75 |
| 5.55 | 0.98 | 1.00 | 1.06 | 1.05 | 1.02 | 0.93 | 0.93 | 1.11 | 1.08 | 0.85 |
| 5.65 | 0.91 | 1.01 | 1.05 | 1.10 | 1.01 | 0.94 | 0.92 | 1.10 | 1.10 | 0.92 |
| 5.75 | 0.93 | 1.02 | 1.00 | 1.08 | 1.00 | 0.94 | 0.93 | 1.10 | 1.17 | 0.95 |
| 5.85 | 0.93 | 1.03 | 0.99 | 1.08 | 0.99 | 0.98 | 0.92 | 1.07 | 1.14 | 1.05 |
| 5.95 | 0.92 | 1.03 | 1.02 | 1.03 | 0.97 | 1.00 | 0.92 | 1.08 | 1.16 | 0.99 |

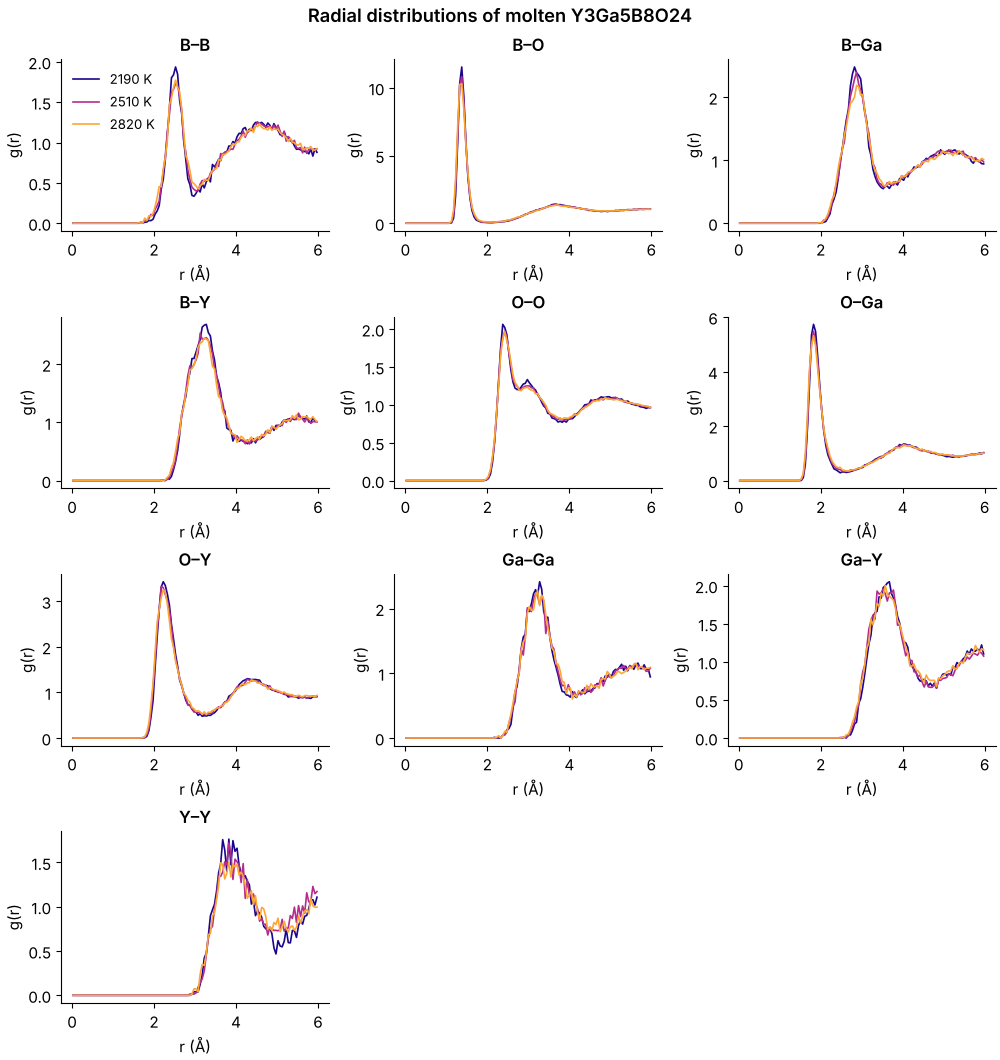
The radial distribution of each pair of elements in molten Y3Ga5B8O24, at 2190, 2510 and 2820 K.

The number of neighbours is the integral of 4πr²ρ g(r) out to the minimum after the first peak, on the finer steps. A peak under 0.8 doesn't count, and a pair is left out unless g(r), smoothed, then falls to under 1 and under 0.6 of the peak within the range gathered.

| T (K) | Pair | Peak (Å) | Height | Minimum (Å) | Of the second round the first | Of the first round the second |
| --- | --- | --- | --- | --- | --- | --- |
| 2190 | B–B | 2.53 | 1.9 | 3.00 | 1.17 | 1.17 |
| 2510 | B–B | 2.53 | 1.7 | 3.05 | 1.19 | 1.19 |
| 2820 | B–B | 2.53 | 1.8 | 3.10 | 1.24 | 1.24 |
| 2190 | B–O | 1.38 | 11.5 | 2.10 | 3.06 | 1.02 |
| 2510 | B–O | 1.38 | 10.8 | 2.05 | 3.02 | 1.01 |
| 2820 | B–O | 1.38 | 10.3 | 2.15 | 3.00 | 1.00 |
| 2190 | B–Ga | 2.83 | 2.5 | 3.55 | 1.78 | 2.85 |
| 2510 | B–Ga | 2.88 | 2.4 | 3.55 | 1.73 | 2.77 |
| 2820 | B–Ga | 2.88 | 2.2 | 3.60 | 1.69 | 2.71 |
| 2190 | B–Y | 3.28 | 2.7 | 4.30 | 2.16 | 5.77 |
| 2510 | B–Y | 3.12 | 2.5 | 4.35 | 2.12 | 5.65 |
| 2820 | B–Y | 3.23 | 2.5 | 4.30 | 1.96 | 5.24 |
| 2190 | O–O | 2.38 | 2.1 | 3.85 | 10.27 | 10.27 |
| 2510 | O–O | 2.43 | 2.0 | 3.90 | 10.36 | 10.36 |
| 2820 | O–O | 2.43 | 2.0 | 3.85 | 9.66 | 9.66 |
| 2190 | O–Ga | 1.83 | 5.7 | 2.60 | 0.92 | 4.42 |
| 2510 | O–Ga | 1.83 | 5.5 | 2.65 | 0.92 | 4.43 |
| 2820 | O–Ga | 1.83 | 5.3 | 2.70 | 0.92 | 4.44 |
| 2190 | O–Y | 2.23 | 3.4 | 3.30 | 0.92 | 7.33 |
| 2510 | O–Y | 2.18 | 3.3 | 3.30 | 0.89 | 7.13 |
| 2820 | O–Y | 2.23 | 3.3 | 3.30 | 0.86 | 6.91 |
| 2190 | Ga–Ga | 3.28 | 2.4 | 4.15 | 2.87 | 2.87 |
| 2510 | Ga–Ga | 3.18 | 2.2 | 4.20 | 2.87 | 2.87 |
| 2820 | Ga–Ga | 3.23 | 2.3 | 4.15 | 2.74 | 2.74 |
| 2190 | Ga–Y | 3.68 | 2.1 | 4.75 | 2.42 | 4.04 |
| 2510 | Ga–Y | 3.53 | 2.0 | 4.75 | 2.36 | 3.93 |
| 2820 | Ga–Y | 3.58 | 2.0 | 4.85 | 2.41 | 4.02 |
| 2190 | Y–Y | 3.83 | 1.8 | 5.00 | 2.44 | 2.44 |
| 2510 | Y–Y | 3.83 | 1.7 | 5.00 | 2.33 | 2.33 |
| 2820 | Y–Y | 3.83 | 1.5 | 5.35 | 2.76 | 2.76 |

## Diffusion

The mean squared displacement of B, in Å²:

| Time (ps) | 2190 K | 2510 K | 2820 K |
| --- | --- | --- | --- |
| 0.1 | 0.35 | 0.45 | 0.56 |
| 0.2 | 0.58 | 0.78 | 1.02 |
| 0.3 | 0.73 | 1.02 | 1.38 |
| 0.4 | 0.85 | 1.23 | 1.70 |
| 0.7 | 1.12 | 1.77 | 2.58 |
| 1.2 | 1.54 | 2.62 | 3.99 |
| 1.9 | 2.07 | 3.78 | 5.91 |
| 3.1 | 2.90 | 5.80 | 9.20 |
| 5.0 | 4.27 | 9.04 | 14.51 |
| 7.5 | 6.02 | 13.15 | 21.33 |
| 10.0 | 7.79 | 17.27 | 28.52 |
| 12.5 | 9.57 | 21.42 | 35.03 |
| 15.0 | 11.55 | 26.00 | 42.13 |
| 17.5 | 13.67 | 30.19 | 49.42 |
| 20.0 | 15.31 | 35.72 | 57.02 |

The mean squared displacement of O, in Å²:

| Time (ps) | 2190 K | 2510 K | 2820 K |
| --- | --- | --- | --- |
| 0.1 | 0.56 | 0.70 | 0.84 |
| 0.2 | 0.86 | 1.13 | 1.41 |
| 0.3 | 1.06 | 1.45 | 1.86 |
| 0.4 | 1.21 | 1.73 | 2.26 |
| 0.7 | 1.60 | 2.44 | 3.35 |
| 1.2 | 2.19 | 3.53 | 5.06 |
| 1.9 | 2.93 | 4.98 | 7.32 |
| 3.1 | 4.11 | 7.42 | 11.13 |
| 5.0 | 5.85 | 11.18 | 17.16 |
| 7.5 | 8.08 | 16.14 | 24.97 |
| 10.0 | 10.16 | 21.03 | 33.00 |
| 12.5 | 12.30 | 26.40 | 40.99 |
| 15.0 | 14.34 | 31.69 | 49.34 |
| 17.5 | 16.61 | 36.65 | 57.54 |
| 20.0 | 18.29 | 42.62 | 65.76 |

The mean squared displacement of Ga, in Å²:

| Time (ps) | 2190 K | 2510 K | 2820 K |
| --- | --- | --- | --- |
| 0.1 | 0.32 | 0.39 | 0.46 |
| 0.2 | 0.58 | 0.75 | 0.92 |
| 0.3 | 0.74 | 1.01 | 1.30 |
| 0.4 | 0.86 | 1.22 | 1.64 |
| 0.7 | 1.15 | 1.78 | 2.56 |
| 1.2 | 1.62 | 2.67 | 3.99 |
| 1.9 | 2.25 | 3.91 | 5.90 |
| 3.1 | 3.26 | 6.04 | 9.06 |
| 5.0 | 4.74 | 9.43 | 13.86 |
| 7.5 | 6.62 | 13.97 | 20.30 |
| 10.0 | 8.49 | 18.38 | 26.49 |
| 12.5 | 10.42 | 23.64 | 32.91 |
| 15.0 | 12.51 | 29.11 | 38.97 |
| 17.5 | 14.65 | 34.40 | 45.86 |
| 20.0 | 16.49 | 40.06 | 51.09 |

The mean squared displacement of Y, in Å²:

| Time (ps) | 2190 K | 2510 K | 2820 K |
| --- | --- | --- | --- |
| 0.1 | 0.32 | 0.38 | 0.45 |
| 0.2 | 0.59 | 0.76 | 0.95 |
| 0.3 | 0.76 | 1.03 | 1.34 |
| 0.4 | 0.89 | 1.26 | 1.70 |
| 0.7 | 1.19 | 1.88 | 2.64 |
| 1.2 | 1.62 | 2.84 | 4.08 |
| 1.9 | 2.19 | 4.13 | 6.08 |
| 3.1 | 3.15 | 6.35 | 9.58 |
| 5.0 | 4.80 | 9.91 | 14.96 |
| 7.5 | 7.02 | 14.46 | 21.57 |
| 10.0 | 9.20 | 19.13 | 28.53 |
| 12.5 | 11.51 | 24.20 | 35.45 |
| 15.0 | 13.49 | 28.93 | 43.24 |
| 17.5 | 15.48 | 32.94 | 48.94 |
| 20.0 | 17.87 | 37.89 | 56.24 |

D is a sixth of the slope between a tenth and four tenths of the run, with an error from resampling the atoms. The table has it in 10⁻⁵ cm²/s, which is a tenth of an Å²/ps.

| Element | 2190 K | 2510 K | 2820 K |
| --- | --- | --- | --- |
| B | 1.24 ± 0.10 | 2.93 ± 0.16 | 4.70 ± 0.27 |
| O | 1.39 ± 0.06 | 3.48 ± 0.14 | 5.41 ± 0.22 |
| Ga | 1.32 ± 0.11 | 3.42 ± 0.28 | 4.17 ± 0.40 |
| Y | 1.44 ± 0.17 | 3.11 ± 0.37 | 4.60 ± 0.55 |

## Ionic conductivity

If the ions moved independently with their nominal charges, σ would be Σ N q² D / (V kT), which is 16.02 S/cm when q is in e, D in Å²/ps, V in Å³ and kT in eV. At 2190 K that is 16.02 × (96 × 3² × 0.1242 + 288 × 2² × 0.1394 + 60 × 3² × 0.1317 + 36 × 3² × 0.1439)/(6196 × 0.1887) = 5.28 S/cm. Ions that are bound in a complex move together and carry less. So the second value uses the growth of the squared total dipole, Σ q r, between 1 and 3 ps, in the place of 6 t Σ N q² D. Its error is from five blocks.

| T (K) | Independent (S/cm) | Dipole's growth over 6 t V (e²/Å ps) | Together (S/cm) |
| --- | --- | --- | --- |
| 2190 | 5.28 ± 0.20 | 1.90e-2 ± 4.37e-3 | 1.62 ± 0.37 |
| 2510 | 10.91 ± 0.33 | 3.63e-2 ± 7.84e-3 | 2.69 ± 0.58 |
| 2820 | 13.97 ± 0.44 | 6.06e-2 ± 1.72e-2 | 4.00 ± 1.13 |

## Viscosity

The viscosity is V/kT times the integral of a shear stress's correlation with itself. Five independent shear stresses were followed, each in two halves of the run, and the error is the standard error of those ten. The table has the integral in mPa s against its upper limit.

| Limit (ps) | 2190 K | 2510 K | 2820 K |
| --- | --- | --- | --- |
| 0.2 | 3.18 ± 0.17 | 3.06 ± 0.20 | 2.42 ± 0.15 |
| 0.4 | 4.26 ± 0.29 | 4.10 ± 0.38 | 3.02 ± 0.23 |
| 0.6 | 4.96 ± 0.39 | 4.86 ± 0.48 | 3.35 ± 0.32 |
| 0.8 | 5.39 ± 0.48 | 5.47 ± 0.60 | 3.47 ± 0.36 |
| 1.0 | 5.64 ± 0.59 | 6.03 ± 0.66 | 3.57 ± 0.36 |
| 1.2 | 5.84 ± 0.73 | 6.44 ± 0.80 | 3.51 ± 0.33 |
| 1.4 | 6.27 ± 0.81 | 6.72 ± 0.86 | 3.54 ± 0.41 |
| 1.6 | 6.68 ± 0.92 | 6.97 ± 0.94 | 3.44 ± 0.49 |
| 1.8 | 6.96 ± 1.10 | 7.29 ± 1.06 | 3.59 ± 0.59 |
| 2.0 | 7.24 ± 1.21 | 7.53 ± 1.20 | 3.42 ± 0.65 |
| 2.2 | 7.39 ± 1.35 | 7.65 ± 1.32 | 3.51 ± 0.65 |
| 2.4 | 7.32 ± 1.52 | 7.95 ± 1.43 | 3.62 ± 0.66 |
| 2.6 | 7.45 ± 1.57 | 8.07 ± 1.63 | 3.66 ± 0.72 |
| 2.8 | 7.68 ± 1.60 | 8.44 ± 1.81 | 3.65 ± 0.72 |
| 3.0 | 7.93 ± 1.67 | 8.44 ± 1.98 | 3.60 ± 0.77 |
| 3.2 | 8.07 ± 1.74 | 8.67 ± 2.08 | 3.59 ± 0.74 |
| 3.4 | 8.23 ± 1.78 | 8.88 ± 2.21 | 3.62 ± 0.69 |
| 3.6 | 8.09 ± 1.77 | 9.12 ± 2.31 | 3.59 ± 0.63 |
| 3.8 | 8.03 ± 1.84 | 9.32 ± 2.39 | 3.35 ± 0.67 |
| 4.0 | 8.03 ± 1.90 | 9.37 ± 2.39 | 3.15 ± 0.73 |

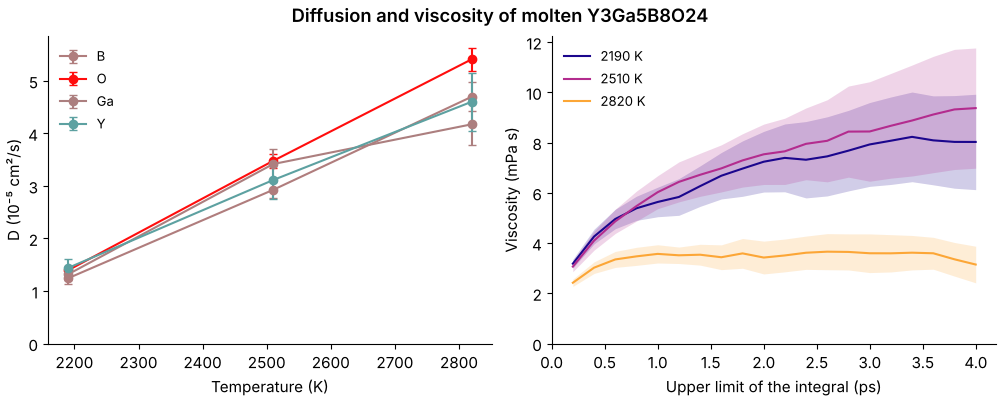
Each element's diffusion coefficient in molten Y3Ga5B8O24 against temperature (left), and the Green–Kubo integral of its shear stress with its standard error (right). Its noise grows with the limit, so a viscosity is read from the first stretch that rises by under 15%, if there is one, and leaves out any later drift.

Noise grows with the limit, so the value taken is the mean over the first stretch, from 0.6, 1, 1.4 or 2 ps to twice that, in which the integral rises by under 15%. Half that stretch's change is added to its error in quadrature. Failing such a stretch the last is used, and gives only a lower limit if the rise is larger than the error. At 2190 K it is 7.77 ± 1.68 mPa s, from 2 to 4 ps. At 2510 K it is 8.49 ± 2.10 mPa s, from 2 to 4 ps. At 2820 K it is 3.48 ± 0.35 mPa s, from 0.6 to 1.2 ps.
